# Inelastic neutron scattering: Ce2CuSi3S9F, polymorph F1

The nominal charges in Ce2CuSi3S9F are Ce +3, Cu +1, Si +4, S -2 and F -1.

The phonons here are calculated in the learned interatomic potential that was used for the structure search.

A neutron that creates a phonon loses that phonon's energy, so the scattering at each momentum transfer Q maps the spectrum. For one mode of angular frequency ω and eigenvector e, the strength is |Σ b·exp(−Q·U·Q/2)·(Q·e)/√m|²·(n + 1)·ħ/(2ω). Σ runs over the primitive cell's N atoms, b is the natural element's coherent scattering length in pymatgen's table, U the atom's mean square displacement, m its mass and n the mode's occupation. The dynamical matrix is taken at Q with the atoms' positions in its phases, so e already holds the phase factor through which the atoms interfere. S(Q, E) is the sum of the strengths in an energy bin, averaged over the directions of Q, and divided by N and by the bin's width. Modes under 0.1 THz are left out.

Polymorph F1's values are those of ordering F1-1 (P2_1, 32 atoms) alone. It stands for 100% of the weight at 300 K, which is its own and that of any other orderings that weren't calculated and are assigned to it. It is periodic, so disorder among the sites isn't included.

## Polymorph F1

The phonons are the learned potential's, from a supercell of 1952 atoms. In each of 40 shells of Q, 0.25 1/Å thick, 100 vectors were drawn at random. The table gives S(Q, E) in thousandths of fm² per meV and atom, averaged over ranges of Q in 1/Å. Empty rows are skipped. Below the optical modes the scattering comes from few of the vectors, and is the least sure. Warming fills the low modes, but its thermal factor also weakens every one-phonon line, so the warm spectrum can lie under the cold one at high energies.

| Energy (meV) | 20 K, Q 0 to 2 | 20 K, Q 2 to 4 | 20 K, Q 4 to 6 | 20 K, Q 6 to 8 | 20 K, Q 8 to 10 | 300 K, Q 2 to 10 |
| --- | --- | --- | --- | --- | --- | --- |
| 0.0 to 2.6 | 0.4 | 5.9 | 12.1 | 16.4 | 33.0 | 87.3 |
| 2.6 to 5.2 | 2.6 | 24.0 | 60.6 | 103.6 | 154.3 | 232.0 |
| 5.2 to 7.8 | 4.8 | 37.7 | 99.4 | 168.9 | 244.7 | 218.8 |
| 7.8 to 10.5 | 1.8 | 18.3 | 44.0 | 83.4 | 119.7 | 99.0 |
| 10.5 to 13.1 | 1.4 | 12.8 | 31.5 | 56.6 | 86.9 | 60.4 |
| 13.1 to 15.7 | 1.9 | 14.3 | 35.7 | 65.3 | 94.3 | 57.2 |
| 15.7 to 18.3 | 1.6 | 12.4 | 30.1 | 55.4 | 83.2 | 47.0 |
| 18.3 to 20.9 | 1.6 | 11.3 | 26.9 | 51.6 | 74.3 | 39.9 |
| 20.9 to 23.5 | 0.8 | 5.3 | 13.8 | 24.7 | 36.4 | 18.1 |
| 23.5 to 26.1 | 1.0 | 8.0 | 20.2 | 36.6 | 55.0 | 24.3 |
| 26.1 to 28.8 | 0.3 | 2.8 | 7.3 | 12.3 | 20.6 | 8.4 |
| 28.8 to 31.4 | 0.6 | 5.5 | 13.2 | 24.5 | 37.0 | 15.9 |
| 31.4 to 34.0 | 0.3 | 2.8 | 6.5 | 12.1 | 17.9 | 6.8 |
| 34.0 to 36.6 | 0.7 | 5.8 | 13.7 | 25.5 | 35.8 | 13.1 |
| 36.6 to 39.2 | 0.2 | 1.4 | 3.2 | 6.2 | 8.2 | 3.1 |
| 39.2 to 41.8 | 0.2 | 1.2 | 3.3 | 5.8 | 8.5 | 2.8 |
| 41.8 to 44.4 | 0.3 | 1.1 | 3.3 | 5.9 | 8.4 | 3.0 |
| 47.1 to 49.7 | 0.3 | 1.7 | 4.8 | 8.0 | 12.5 | 4.6 |
| 49.7 to 52.3 | 0.0 | 0.2 | 0.4 | 0.9 | 1.3 | 0.5 |
| 52.3 to 54.9 | 0.0 | 0.0 | 0.1 | 0.2 | 0.3 | 0.1 |
| 54.9 to 57.5 | 0.3 | 1.0 | 3.4 | 5.2 | 8.1 | 2.8 |
| 57.5 to 60.1 | 0.2 | 0.9 | 2.8 | 4.8 | 7.0 | 2.7 |
| 60.1 to 62.7 | 0.2 | 0.9 | 3.2 | 5.1 | 8.0 | 3.0 |
| 62.7 to 65.3 | 0.1 | 0.4 | 1.2 | 2.0 | 2.9 | 1.1 |
| 65.3 to 68.0 | 0.2 | 0.8 | 2.7 | 4.3 | 6.9 | 2.5 |
| 68.0 to 70.6 | 0.4 | 1.6 | 5.5 | 8.5 | 12.9 | 4.9 |
| 70.6 to 73.2 | 0.0 | 0.1 | 0.2 | 0.3 | 0.4 | 0.2 |
| 73.2 to 75.8 | 0.5 | 2.3 | 7.3 | 11.1 | 18.1 | 6.3 |
| 75.8 to 78.4 | 0.1 | 0.4 | 1.2 | 1.8 | 2.7 | 0.9 |
| 112.4 to 115.0 | 0.3 | 2.0 | 3.1 | 7.7 | 8.9 | 2.6 |

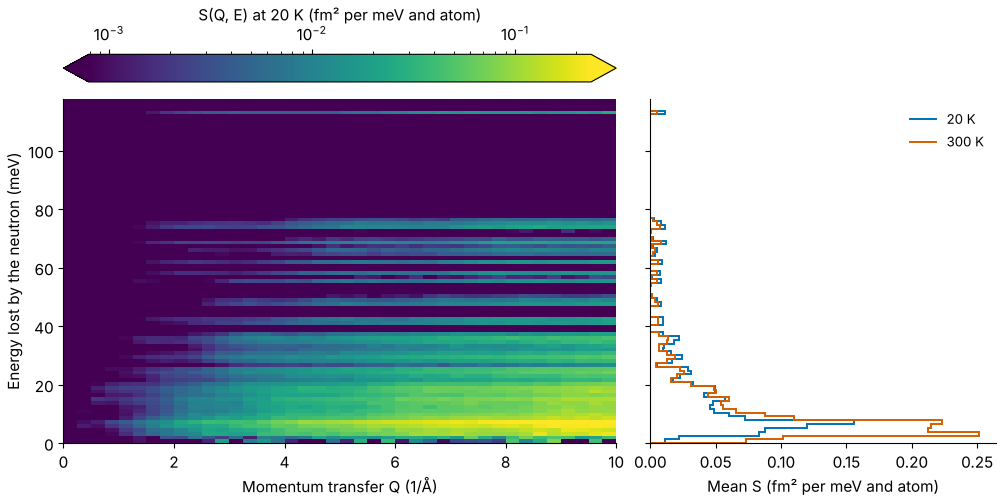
The coherent one-phonon scattering by a powder of F1 at 20 K (left, on a logarithmic scale), and its mean over Q from 2 to 10 1/Å at two temperatures (right). The speckle comes from sampling 100 vectors in each shell of Q.

These are the peaks of the mean spectrum at 20 K. A peak is a bin, 1.31 meV wide, that stands over three combined standard errors above the dip between it and any higher one. The search starts after the first bin that lies wholly above 0.1 THz, and at most the ten highest are listed.

| Energy (meV) | THz | S (fm² per meV and atom) | Standard error of S over ten batches of directions |
| --- | --- | --- | --- |
| 7.2 | 1.74 | 0.1557 | ±0.0023 |
| 15.0 | 3.63 | 0.0569 | ±0.0008 |
| 19.0 | 4.58 | 0.0495 | ±0.0005 |
| 24.2 | 5.85 | 0.0311 | ±0.0003 |
| 29.4 | 7.11 | 0.0241 | ±0.0003 |
| 35.9 | 8.69 | 0.0219 | ±0.0004 |
| 41.2 | 9.95 | 0.0094 | ±0.0001 |
| 68.6 | 16.59 | 0.0120 | ±0.0002 |
| 73.8 | 17.86 | 0.0115 | ±0.0001 |
| 113.1 | 27.34 | 0.0108 | ±0.0002 |

## Limits

As a test, six supercells were drawn from the harmonic phonons' own distribution of displacements, with zero-point motion. This is the rms force that the harmonic constants miss in them, as a share of the whole, at the first of 100, 300 and 600 K where it passes 40%. The test's supercell is smaller than the phonons', and has harmonic constants of its own. A large share need not shift an element's mean frequency much.

| T (K) | All atoms of F1 | F | Si | S | Cu | Ce |
| --- | --- | --- | --- | --- | --- | --- |
| 300 | 26% | 40% | 23% | 23% | 44% | 26% |

The bars cover the sampling alone. Incoherent scattering, absorption, scattering by several phonons and the modes' widths are left out, as is which Q and E an instrument can reach. For Cu in F1 44% of the rms force isn't harmonic at 300 K, so that element's motion is rough from there. No separate long-range electric term is added to the phonons, so the splitting of longitudinal from transverse optical modes is missing at Γ and rough near it. The potential has no spins, and magnetic scattering is left out.
